# The orderings of Sr6Eu3Mn2CoCl24 on framework F4

The nominal charges in Sr6Eu3Mn2CoCl24 are Sr +2, Eu +2, Mn +2, Co +2 and Cl -1. This lists ways in which its elements can be arranged on one framework, each relaxed, atoms and cell together. These energies come from a learned interatomic potential, not from DFT, and are for static structures at zero pressure.

Framework F4 was taken from state S2138. In its cell of 36 atoms, Mn, Co, Sr and Eu share sites, which gives 55440 arrangements. With the shared sites taken as alike it has space group Pm, and 2 symmetry operations map the cell on itself. 1518 distinct ones were relaxed. A lattice cluster expansion proposed most of them, by importance sampling, but every energy is the potential's own. In 728 the atoms left the framework as they relaxed.

The mean cell, in Å and degrees: a 4.505, b 8.623, c 22.909, α 91.7, β 90.2, γ 90.1
Its other atoms, in fractional coordinates:
Cl 0.861 0.744 0.636
Cl 0.362 0.487 0.572
Cl 0.365 0.499 0.908
Cl 0.863 0.991 0.760
Cl 0.367 0.945 0.221
Cl 0.368 0.667 0.068
Cl 0.862 0.181 0.587
Cl 0.867 0.403 0.441
Cl 0.864 0.004 0.449
Cl 0.865 0.770 0.963
Cl 0.867 0.977 0.104
Cl 0.864 0.186 0.919
Cl 0.865 0.253 0.264
Cl 0.363 0.230 0.699
Cl 0.362 0.670 0.741
Cl 0.366 0.164 0.363
Cl 0.872 0.722 0.306
Cl 0.361 0.897 0.552
Cl 0.370 0.529 0.217
Cl 0.364 0.914 0.871
Cl 0.869 0.394 0.119
Cl 0.368 0.210 0.033
Cl 0.864 0.405 0.791
Cl 0.376 0.704 0.422
The shared sites:
1 0.384 0.219 0.156
2 0.853 0.443 0.997
3 0.381 0.480 0.338
4 0.864 0.723 0.831
5 0.365 0.201 0.497
6 0.864 0.429 0.665
7 0.362 0.225 0.832
8 0.866 0.714 0.173
9 0.866 0.716 0.509
10 0.362 0.925 0.669
11 0.366 0.917 0.997
12 0.864 0.016 0.335

Each line gives the elements on the shared sites in that order, the space group before relaxing if it isn't P1, the number of arrangements that symmetry makes the same as this one, the relaxed volume in Å³/atom, and the energy in meV per atom above the lowest state of Sr6Eu3Mn2CoCl24 that the search found. These are the 100 lowest of the 1518, in no order.

Co Eu Mn Sr Eu Sr Sr Eu Sr Sr Sr Mn, Pm, ×1, 25.14, +17.5, left the framework
Co Sr Mn Eu Sr Sr Sr Eu Sr Sr Eu Mn, Pm, ×1, 25.15, +18.1, left the framework
Mn Eu Mn Sr Sr Eu Sr Sr Eu Sr Sr Co, Pm, ×1, 25.22, +18.0, left the framework
Mn Sr Mn Eu Eu Sr Sr Sr Sr Eu Sr Co, Pm, ×1, 25.27, +17.0, left the framework
Co Eu Mn Sr Sr Sr Eu Eu Sr Sr Sr Mn, Pm, ×1, 25.15, +18.1, left the framework
Mn Sr Mn Sr Eu Sr Sr Sr Sr Eu Eu Co, Pm, ×1, 25.27, +17.2, left the framework
Mn Sr Mn Sr Sr Eu Eu Sr Eu Sr Sr Co, Pm, ×1, 25.25, +17.2, left the framework
Eu Sr Eu Sr Sr Mn Sr Sr Sr Co Mn Eu, Pm, ×1, 24.95, +17.1, left the framework
Mn Sr Mn Sr Eu Eu Sr Sr Eu Sr Sr Co, Pm, ×1, 25.25, +16.5, left the framework
Co Sr Mn Eu Eu Sr Eu Sr Sr Sr Sr Mn, Pm, ×1, 25.15, +17.7, left the framework
Co Eu Mn Sr Sr Sr Eu Sr Sr Sr Eu Mn, Pm, ×1, 25.16, +17.8, left the framework
Co Eu Mn Sr Eu Sr Sr Sr Sr Sr Eu Mn, Pm, ×1, 25.16, +17.5, left the framework
Mn Sr Mn Sr Sr Sr Eu Eu Sr Eu Sr Co, Pm, ×1, 25.26, +18.0, left the framework
Mn Sr Mn Sr Eu Sr Sr Eu Sr Eu Sr Co, Pm, ×1, 25.26, +17.5, left the framework
Co Eu Mn Eu Sr Sr Eu Sr Sr Sr Sr Mn, Pm, ×1, 25.16, +17.9, left the framework
Mn Sr Co Sr Eu Eu Sr Sr Sr Eu Sr Mn, Pm, ×1, 25.29, +17.9, left the framework
Co Sr Mn Sr Sr Eu Sr Sr Eu Eu Sr Mn, Pm, ×1, 25.13, +17.0
Mn Sr Co Sr Eu Sr Sr Sr Eu Eu Sr Mn, Pm, ×1, 25.27, +18.0, left the framework
Co Sr Mn Sr Eu Sr Eu Sr Sr Eu Sr Mn, Pm, ×1, 25.12, +17.2
Mn Eu Mn Eu Sr Sr Sr Eu Sr Sr Sr Co, Pm, ×1, 25.26, +17.9, left the framework
Co Sr Mn Eu Sr Eu Sr Sr Eu Sr Sr Mn, Pm, ×1, 25.14, +18.0, left the framework
Co Eu Mn Sr Eu Sr Sr Sr Sr Eu Sr Mn, Pm, ×1, 25.15, +17.6, left the framework
Co Sr Mn Eu Sr Sr Sr Sr Sr Eu Eu Mn, Pm, ×1, 25.16, +18.0, left the framework
Co Sr Mn Sr Sr Sr Eu Sr Eu Eu Sr Mn, Pm, ×1, 25.11, +17.7
Co Sr Mn Sr Eu Eu Sr Sr Sr Sr Eu Mn, Pm, ×1, 25.15, +17.7, left the framework
Sr Sr Sr Sr Eu Mn Sr Eu Eu Co Mn Sr, Pm, ×1, 24.92, +17.6, left the framework
Eu Sr Eu Sr Sr Mn Sr Eu Sr Co Mn Sr, Pm, ×1, 24.95, +16.7, left the framework
Co Sr Mn Sr Sr Eu Eu Sr Sr Sr Eu Mn, Pm, ×1, 25.15, +17.9, left the framework
Co Sr Mn Sr Eu Sr Sr Sr Eu Eu Sr Mn, Pm, ×1, 25.12, +16.6
Mn Sr Mn Sr Sr Eu Sr Eu Sr Eu Sr Co, Pm, ×1, 25.27, +17.7, left the framework
Co Eu Mn Sr Sr Sr Sr Sr Eu Eu Sr Mn, Pm, ×1, 25.14, +18.1, left the framework
Co Sr Mn Eu Sr Eu Eu Sr Sr Sr Sr Mn, Pm, ×1, 25.16, +17.5, left the framework
Co Sr Mn Eu Eu Eu Sr Sr Sr Sr Sr Mn, Pm, ×1, 25.15, +17.5, left the framework
Co Eu Mn Sr Sr Eu Sr Sr Sr Sr Eu Mn, Pm, ×1, 25.16, +18.0, left the framework
Co Sr Mn Eu Eu Sr Sr Sr Eu Sr Sr Mn, Pm, ×1, 25.13, +17.7
Co Eu Mn Sr Sr Eu Sr Sr Sr Eu Sr Mn, Pm, ×1, 25.16, +17.7, left the framework
Mn Sr Mn Sr Sr Sr Sr Eu Eu Eu Sr Co, Pm, ×1, 25.25, +17.9, left the framework
Co Sr Mn Sr Eu Eu Sr Sr Sr Eu Sr Mn, Pm, ×1, 25.13, +16.5
Co Sr Mn Sr Eu Sr Sr Sr Eu Sr Eu Mn, Pm, ×1, 25.13, +17.5, left the framework
Mn Sr Mn Sr Sr Eu Sr Eu Sr Sr Eu Co, Pm, ×1, 25.28, +17.9, left the framework
Mn Sr Mn Sr Sr Eu Sr Sr Sr Eu Eu Co, Pm, ×1, 25.27, +17.4, left the framework
Mn Sr Mn Sr Eu Sr Eu Sr Eu Sr Sr Co, Pm, ×1, 25.25, +16.9, left the framework
Co Sr Mn Sr Eu Eu Sr Eu Sr Sr Sr Mn, Pm, ×1, 25.14, +17.6
Mn Eu Mn Sr Eu Sr Sr Sr Eu Sr Sr Co, Pm, ×1, 25.24, +17.2, left the framework
Co Eu Mn Sr Sr Eu Sr Eu Sr Sr Sr Mn, Pm, ×1, 25.15, +18.1, left the framework
Mn Sr Mn Eu Sr Eu Sr Sr Sr Eu Sr Co, Pm, ×1, 25.26, +16.9, left the framework
Mn Eu Mn Sr Sr Sr Eu Sr Eu Sr Sr Co, Pm, ×1, 25.24, +18.1, left the framework
Mn Eu Mn Sr Sr Eu Eu Sr Sr Sr Sr Co, Pm, ×1, 25.27, +17.8, left the framework
Mn Sr Mn Eu Sr Sr Sr Sr Eu Eu Sr Co, Pm, ×1, 25.24, +17.3, left the framework
Mn Eu Mn Sr Eu Eu Sr Sr Sr Sr Sr Co, Pm, ×1, 25.27, +17.5, left the framework
Co Sr Mn Sr Eu Sr Sr Eu Eu Sr Sr Mn, Pm, ×1, 25.11, +17.3
Mn Sr Mn Sr Sr Sr Sr Sr Eu Eu Eu Co, Pm, ×1, 25.24, +17.6, left the framework
Mn Sr Mn Sr Eu Eu Eu Sr Sr Sr Sr Co, Pm, ×1, 25.26, +16.9, left the framework
Co Sr Mn Eu Sr Eu Sr Sr Sr Eu Sr Mn, Pm, ×1, 25.16, +17.3, left the framework
Co Eu Mn Sr Eu Sr Sr Sr Eu Sr Sr Mn, Pm, ×1, 25.14, +17.4, left the framework
Mn Sr Mn Sr Eu Eu Sr Eu Sr Sr Sr Co, Pm, ×1, 25.28, +17.7, left the framework
Co Sr Mn Sr Sr Eu Sr Sr Sr Eu Eu Mn, Pm, ×1, 25.15, +17.7, left the framework
Co Sr Mn Sr Eu Sr Eu Sr Eu Sr Sr Mn, Pm, ×1, 25.12, +17.5
Co Sr Mn Sr Eu Eu Eu Sr Sr Sr Sr Mn, Pm, ×1, 25.14, +17.3
Mn Sr Mn Sr Eu Sr Sr Eu Eu Sr Sr Co, Pm, ×1, 25.26, +17.3, left the framework
Sr Sr Eu Sr Sr Mn Eu Sr Eu Co Mn Sr, Pm, ×1, 24.96, +17.7, left the framework
Co Sr Mn Eu Sr Eu Sr Sr Sr Sr Eu Mn, Pm, ×1, 25.17, +18.1, left the framework
Co Eu Mn Sr Eu Eu Sr Sr Sr Sr Sr Mn, Pm, ×1, 25.16, +17.7, left the framework
Co Sr Mn Eu Sr Sr Sr Sr Eu Eu Sr Mn, Pm, ×1, 25.13, +17.9
Mn Sr Mn Eu Eu Eu Sr Sr Sr Sr Sr Co, Pm, ×1, 25.28, +17.1, left the framework
Mn Eu Mn Sr Sr Eu Sr Sr Sr Sr Eu Co, Pm, ×1, 25.26, +17.6, left the framework
Mn Eu Mn Sr Sr Sr Sr Sr Eu Eu Sr Co, Pm, ×1, 25.23, +17.7, left the framework
Mn Sr Mn Eu Sr Eu Eu Sr Sr Sr Sr Co, Pm, ×1, 25.27, +16.9, left the framework
Mn Sr Mn Sr Eu Sr Sr Sr Eu Eu Sr Co, Pm, ×1, 25.23, +16.2, left the framework
Co Sr Mn Sr Sr Eu Sr Eu Sr Eu Sr Mn, Pm, ×1, 25.13, +17.6, left the framework
Mn Eu Mn Eu Sr Eu Sr Sr Sr Sr Sr Co, Pm, ×1, 25.28, +18.0, left the framework
Mn Sr Mn Sr Sr Sr Eu Sr Eu Eu Sr Co, Pm, ×1, 25.24, +17.2, left the framework
Mn Sr Mn Sr Eu Eu Sr Sr Sr Sr Eu Co, Pm, ×1, 25.27, +17.4, left the framework
Mn Sr Mn Sr Sr Eu Eu Sr Sr Eu Sr Co, Pm, ×1, 25.25, +16.7, left the framework
Mn Sr Mn Sr Eu Sr Sr Sr Eu Sr Eu Co, Pm, ×1, 25.25, +17.1, left the framework
Eu Sr Eu Sr Eu Mn Sr Sr Sr Co Mn Sr, Pm, ×1, 24.95, +17.8, left the framework
Co Sr Mn Sr Sr Sr Sr Eu Eu Eu Sr Mn, Pm, ×1, 25.11, +18.0
Mn Sr Mn Sr Sr Sr Eu Sr Eu Sr Eu Co, Pm, ×1, 25.23, +17.7, left the framework
Mn Sr Mn Sr Eu Eu Sr Sr Sr Eu Sr Co, Pm, ×1, 25.25, +16.3, left the framework
Mn Eu Mn Sr Sr Eu Sr Sr Sr Eu Sr Co, Pm, ×1, 25.25, +17.6, left the framework
Eu Sr Sr Eu Sr Mn Sr Eu Sr Co Mn Sr, Pm, ×1, 24.93, +17.6, left the framework
Mn Sr Mn Eu Eu Sr Sr Sr Eu Sr Sr Co, Pm, ×1, 25.25, +17.0, left the framework
Co Sr Mn Sr Eu Sr Sr Eu Sr Eu Sr Mn, Pm, ×1, 25.12, +17.5
Mn Sr Mn Sr Sr Eu Sr Sr Eu Eu Sr Co, Pm, ×1, 25.24, +16.7, left the framework
Eu Sr Eu Sr Sr Mn Sr Sr Eu Co Mn Sr, Pm, ×1, 24.96, +17.5, left the framework
Sr Sr Eu Sr Sr Co Sr Eu Eu Mn Mn Sr, Pm, ×1, 24.84, +17.7, left the framework
Co Eu Mn Sr Sr Sr Sr Eu Sr Eu Sr Mn, Pm, ×1, 25.14, +18.0, left the framework
Mn Eu Mn Sr Eu Sr Sr Sr Sr Eu Sr Co, Pm, ×1, 25.25, +17.3, left the framework
Co Eu Mn Sr Sr Sr Sr Eu Sr Sr Eu Mn, Pm, ×1, 25.14, +17.4, left the framework
Co Sr Mn Sr Eu Sr Sr Eu Sr Sr Eu Mn, Pm, ×1, 25.14, +17.6
Mn Sr Mn Sr Eu Sr Eu Sr Sr Eu Sr Co, Pm, ×1, 25.26, +16.8, left the framework
Mn Sr Mn Sr Sr Eu Sr Sr Eu Sr Eu Co, Pm, ×1, 25.25, +17.8, left the framework
Co Sr Mn Sr Eu Eu Sr Sr Eu Sr Sr Mn, Pm, ×1, 25.13, +16.8
Co Sr Mn Sr Eu Sr Sr Sr Sr Eu Eu Mn, Pm, ×1, 25.14, +17.6, left the framework
Eu Sr Sr Sr Eu Mn Sr Sr Eu Co Mn Sr, Pm, ×1, 24.95, +17.7, left the framework
Co Sr Mn Sr Sr Eu Eu Sr Eu Sr Sr Mn, Pm, ×1, 25.13, +17.8
Co Sr Mn Eu Eu Sr Sr Sr Sr Eu Sr Mn, Pm, ×1, 25.14, +17.4
Mn Eu Mn Sr Sr Sr Eu Eu Sr Sr Sr Co, Pm, ×1, 25.26, +17.9, left the framework
Co Sr Mn Eu Eu Sr Sr Sr Sr Sr Eu Mn, Pm, ×1, 25.15, +17.9, left the framework
Co Sr Mn Eu Sr Sr Eu Sr Sr Sr Eu Mn, Pm, ×1, 25.15, +17.6, left the framework

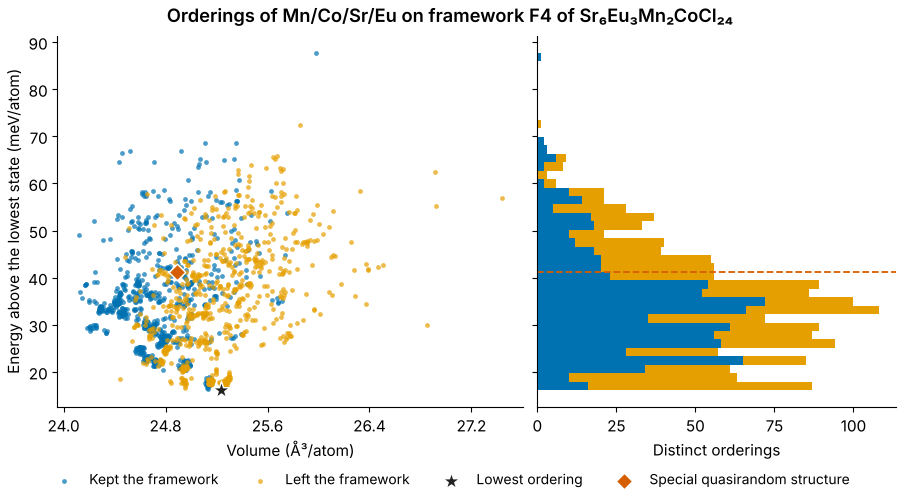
A sample of 1,518 orderings of Mn/Co/Sr/Eu in the 36-atom cell of framework F4, weighted towards low energies, lies from +16.2 to +87.8 meV/atom once relaxed. The special quasirandom structure lies at +41.1. In 728 the atoms left the framework.
